# Phonon polaritons: Mg5Sn4O2F14, polymorph F1

The nominal charges in Mg5Sn4O2F14 are Mg +2, Sn +2, O -2 and F -1.

## Ordering F1-1 (P1)

It stands for 87% of the polymorph at 300 K. Its modes are its own, so what follows isn't averaged with other orderings.

The modes are from r²SCAN+rVV10, and the response to a field from r²SCAN, in our DFT code.

Light and a polar vibration of the same frequency mix into a phonon polariton. Its wave vector is k = 2πν√ε(ν), where ε(ν) is ε∞ plus each mode's S/(ν₀² − ν²). The strengths S follow from the Born charges and the modes, and are printed in the log of the infrared spectrum.

With ε∞ of 3.504, 2.949 and 2.664 along x, y and z, and without damping, these give the following. A dash marks a negative permittivity, at which no wave travels. Only the diagonal is used, which is approximate in a crystal of this low symmetry.

| cm⁻¹ | ε xx | ε yy | ε zz | k/2π along x, y, z's fields (cm⁻¹) |
| --- | --- | --- | --- | --- |
| 10.4 | 16.04 | 7.89 | 7.05 | 42 29 28 |
| 20.4 | 16.81 | 7.96 | 7.14 | 84 58 55 |
| 30.4 | 18.68 | 8.10 | 7.35 | 131 87 82 |
| 40.4 | 24.18 | 8.00 | 6.89 | 199 114 106 |
| 50.4 | -57.11 | 6.22 | 5.31 | – 126 116 |
| 60.4 | 54.24 | 8.87 | 7.54 | 445 180 166 |
| 70.4 | -17.28 | 9.80 | 6.30 | – 220 177 |
| 80.4 | 4.89 | 12.72 | 7.66 | 178 287 222 |
| 90.4 | -16.35 | 3.95 | 10.36 | – 180 291 |
| 100.4 | -3.74 | 7.63 | 0.82 | – 277 91 |
| 110.4 | -11.82 | 7.42 | -1.00 | – 301 – |
| 120.4 | 2.23 | 8.52 | 7.16 | 180 351 322 |
| 130.4 | 5.65 | 11.91 | 11.43 | 310 450 441 |
| 140.4 | 5.10 | 3.56 | -3.02 | 317 265 – |
| 150.4 | -0.72 | -8.16 | -3.67 | – – – |
| 160.4 | 6.76 | 8.63 | 4.45 | 417 471 338 |
| 170.4 | 5.99 | 8.06 | 2.95 | 417 484 293 |
| 180.4 | 9.43 | 7.73 | 1.73 | 554 501 237 |
| 190.4 | 6.06 | 14.53 | 5.66 | 469 726 453 |
| 200.4 | 20.35 | 10.46 | 18.62 | 904 648 865 |
| 210.4 | -0.57 | 12.41 | 5.30 | – 741 484 |
| 220.4 | -18.87 | 0.42 | 2.99 | – 142 381 |
| 230.4 | 1.10 | -12.16 | 0.10 | 242 – 73 |
| 240.4 | 5.11 | 6.18 | 2.97 | 543 598 414 |
| 250.4 | 4.70 | 46.06 | 11.79 | 543 1699 860 |
| 260.4 | 9.17 | 7.85 | 4.67 | 788 730 563 |
| 270.4 | 8.32 | 4.21 | 5.33 | 780 555 625 |
| 280.4 | 5.70 | 12.94 | 7.94 | 670 1009 790 |
| 290.4 | 7.40 | 86.99 | 7.60 | 790 2709 801 |
| 300.4 | 8.04 | 11.52 | 8.69 | 852 1019 885 |
| 310.4 | 18.07 | 22.68 | 13.33 | 1320 1478 1133 |
| 320.4 | 5.21 | -2.46 | 4.12 | 731 – 651 |
| 330.4 | 10.01 | 1.81 | 17.83 | 1045 444 1395 |
| 340.4 | 9.99 | 4.92 | 1.58 | 1076 755 428 |
| 350.4 | 15.11 | 5.70 | 7.26 | 1362 837 944 |
| 360.4 | -6.81 | -7.02 | 7.41 | – – 981 |
| 370.4 | 10.05 | 13.25 | 30.55 | 1174 1348 2047 |
| 380.4 | 7.15 | 10.33 | 10.76 | 1017 1223 1248 |
| 390.4 | 8.76 | 60.57 | 100.22 | 1156 3038 3908 |
| 400.4 | 12.63 | 24.60 | 17.60 | 1423 1986 1680 |
| 410.4 | 11.41 | -0.13 | 31.92 | 1386 – 2319 |
| 420.4 | 10.40 | 3.75 | -17.49 | 1356 814 – |
| 430.4 | 26.12 | -14.65 | -10.45 | 2200 – – |
| 440.4 | -16.64 | 7.51 | -0.78 | – 1207 – |
| 450.4 | -11.20 | 7.49 | -13.23 | – 1233 – |
| 460.4 | -7.18 | 29.64 | -3.02 | – 2506 – |
| 470.4 | -4.89 | -17.42 | 0.94 | – – 456 |
| 480.4 | -5.83 | -6.01 | -0.75 | – – – |
| 490.4 | -6.71 | -9.99 | -40.37 | – – – |
| 500.4 | -2.20 | -3.98 | -1.46 | – – – |
| 510.4 | -0.14 | 0.82 | 10.41 | – 461 1647 |
| 520.4 | -0.89 | -1.51 | -5.36 | – – – |
| 530.4 | -0.81 | -1.13 | -2.87 | – – – |
| 540.4 | -0.21 | 2.34 | -1.15 | – 827 – |
| 550.4 | 0.42 | -9.55 | -0.69 | 358 – – |
| 560.4 | 0.59 | -1.96 | -0.52 | 432 – – |
| 570.4 | 2.02 | -0.60 | 1.47 | 810 – 693 |
| 580.4 | -0.16 | -0.66 | -1.82 | – – – |
| 590.4 | 1.38 | 0.35 | -0.04 | 695 349 – |
| 600.4 | -0.39 | -0.68 | -1.75 | – – – |
| 610.4 | 0.72 | 0.15 | -0.01 | 517 237 – |
| 620.4 | 1.04 | 0.44 | 0.32 | 632 414 350 |
| 630.4 | 1.24 | 0.65 | 0.53 | 703 509 458 |
| 640.4 | 1.40 | 0.82 | 0.69 | 758 579 533 |
| 650.4 | 1.53 | 0.96 | 0.83 | 805 636 591 |
| 660.4 | 1.64 | 1.08 | 0.94 | 847 685 640 |
| 670.4 | 1.74 | 1.18 | 1.04 | 885 729 684 |
| 680.4 | 1.83 | 1.28 | 1.13 | 921 769 723 |
| 690.4 | 1.91 | 1.36 | 1.21 | 955 806 759 |
| 700.4 | 1.99 | 1.44 | 1.28 | 987 840 793 |
| 710.4 | 2.05 | 1.51 | 1.35 | 1018 873 825 |
| 720.4 | 2.11 | 1.57 | 1.41 | 1047 904 855 |
| 730.4 | 2.17 | 1.63 | 1.46 | 1076 934 883 |
| 740.4 | 2.22 | 1.69 | 1.51 | 1104 962 911 |
| 750.4 | 2.27 | 1.74 | 1.56 | 1131 990 937 |
| 760.4 | 2.32 | 1.79 | 1.60 | 1158 1017 963 |

Where some of the whole tensor's principal values are negative and others positive the crystal is hyperbolic, and guides light on cones. These are the ranges over which the number of negative values stays the same, leaving out those narrower than 3 cm⁻¹:

| From (cm⁻¹) | To (cm⁻¹) | Signs |
| --- | --- | --- |
| 69 | 72 | one principal value negative |
| 88 | 93 | one principal value negative |
| 99 | 103 | one principal value negative |
| 110 | 114 | one principal value negative |
| 208 | 211 | one principal value negative |
| 230 | 233 | one principal value negative |
| 251 | 255 | one principal value negative |
| 367 | 371 | one principal value negative |
| 405 | 408 | one principal value negative |
| 417 | 424 | one principal value negative |
| 435 | 441 | two negative |
| 449 | 452 | two negative |
| 454 | 458 | two negative |
| 459 | 462 | two negative |
| 468 | 473 | two negative |
| 473 | 477 | two negative |
| 481 | 485 | two negative |
| 485 | 490 | two negative |
| 490 | 493 | all three negative |
| 495 | 498 | all three negative |
| 505 | 511 | two negative |
| 514 | 523 | all three negative |
| 524 | 528 | two negative |
| 530 | 534 | two negative |
| 537 | 542 | two negative |
| 542 | 545 | one principal value negative |
| 548 | 553 | two negative |
| 556 | 563 | two negative |
| 564 | 575 | one principal value negative |
| 578 | 587 | two negative |
| 587 | 592 | one principal value negative |
| 599 | 608 | two negative |
| 608 | 616 | one principal value negative |

A flat face binds a surface polariton near where ε rises through −1, and a small sphere resonates where it rises through −2. Taking each axis as if it were isotropic, and leaving out crossings that lie within 1 cm⁻¹ of a mode with strength along that axis:

| Axis | ε = −1 (cm⁻¹) | ε = −2 (cm⁻¹) |
| --- | --- | --- |
| x | 63, 80, 84, 92, 102, 108, 112, 204, 210, 223, 276, 361, 375, 416, 443, 453, 489, 508, 520, 530, 538, 578 | 80, 92, 101, 108, 112, 204, 210, 276, 361, 375, 416, 443, 452, 488, 497, 501, 516 |
| y | 149, 233, 254, 257, 264, 295, 306, 322, 361, 404, 408, 410, 416, 483, 493, 509, 523, 531, 567, 579 | 148, 232, 254, 256, 263, 292, 294, 306, 321, 361, 403, 408, 416, 482, 493, 508, 518, 530, 560, 598 |
| z | 100, 134, 141, 230, 318, 337, 375, 394, 428, 440, 480, 501, 505, 542, 550, 559, 583, 602 | 100, 133, 141, 318, 337, 375, 428, 440, 461, 465, 500, 527, 534, 558, 580, 600 |

With a break of under 0.5 cm⁻¹ taken as none, the widest band in which ε is under −1 is 453.8–472.2 cm⁻¹ along x, 548.1–567.1 cm⁻¹ along y and 514.1–527.8 cm⁻¹ along z. Such a band can end within 1 cm⁻¹ of a mode, and so at a crossing that the table leaves out.

Along x the end at 472.2 cm⁻¹ is only a weak mode's break. With breaks of under 2 cm⁻¹ passed over, as a little damping would close them, the band goes on to 507.9 cm⁻¹.

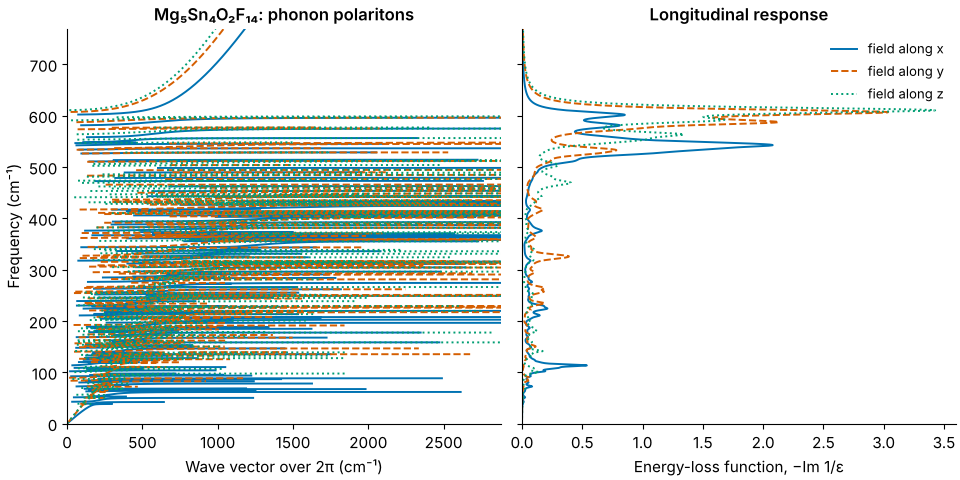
Left: the dispersion of light in ordering F1-1 (P1), without damping, for a field along each Cartesian axis. No wave travels where a curve is missing. Right: the energy-loss function with the assumed widths, which peaks at the longitudinal frequencies.

The widest ranges over which it is hyperbolic without a break, on a grid with steps of 0.13 cm⁻¹, are 412–463, 530–577 and 596–616 cm⁻¹.

## Ordering F1-4 (P1)

It stands for 13% of the polymorph at 300 K. Its modes are its own, so what follows isn't averaged with other orderings.

The modes are from r²SCAN+rVV10, and the response to a field from r²SCAN, in our DFT code.

Light and a polar vibration of the same frequency mix into a phonon polariton. Its wave vector is k = 2πν√ε(ν), where ε(ν) is ε∞ plus each mode's S/(ν₀² − ν²). The strengths S follow from the Born charges and the modes, and are printed in the log of the infrared spectrum.

With ε∞ of 3.466, 2.985 and 2.725 along x, y and z, and without damping, these give the following. A dash marks a negative permittivity, at which no wave travels. Only the diagonal is used, which is approximate in a crystal of this low symmetry.

| cm⁻¹ | ε xx | ε yy | ε zz | k/2π along x, y, z's fields (cm⁻¹) |
| --- | --- | --- | --- | --- |
| 10.4 | 11.51 | 8.14 | 7.38 | 35 30 28 |
| 20.4 | 12.04 | 8.22 | 7.49 | 71 58 56 |
| 30.4 | 13.89 | 8.37 | 7.72 | 113 88 84 |
| 40.4 | 10.21 | 8.69 | 8.59 | 129 119 118 |
| 50.4 | 8.42 | 10.33 | 8.54 | 146 162 147 |
| 60.4 | 12.77 | 9.49 | 7.95 | 216 186 170 |
| 70.4 | 12.76 | 9.72 | 8.56 | 251 219 206 |
| 80.4 | 12.60 | 10.60 | 9.38 | 285 262 246 |
| 90.4 | 93.41 | 23.20 | 9.21 | 874 435 274 |
| 100.4 | 10.20 | 7.94 | 3.06 | 321 283 176 |
| 110.4 | -106.64 | 8.75 | -8.80 | – 327 – |
| 120.4 | -2.37 | 11.35 | 4.68 | – 406 261 |
| 130.4 | 7.98 | 11.87 | 8.74 | 368 449 386 |
| 140.4 | 39.04 | 14.37 | 6.82 | 877 532 367 |
| 150.4 | 9.41 | 8.30 | 2.45 | 461 433 235 |
| 160.4 | 87.41 | 29.03 | 9.47 | 1500 864 494 |
| 170.4 | 6.69 | 5.46 | 4.15 | 441 398 347 |
| 180.4 | 31.75 | 7.72 | 5.48 | 1017 501 422 |
| 190.4 | 8.30 | 3.37 | 4.65 | 549 350 410 |
| 200.4 | 104.92 | 12.80 | 11.02 | 2053 717 665 |
| 210.4 | -6.35 | 8.23 | 3.42 | – 603 389 |
| 220.4 | 6.39 | 7.14 | 8.90 | 557 589 658 |
| 230.4 | 4.81 | -1.90 | 5.84 | 505 – 557 |
| 240.4 | 26.10 | 39.75 | 2.85 | 1228 1516 405 |
| 250.4 | 25.63 | 67.05 | 4.94 | 1268 2050 556 |
| 260.4 | 15.44 | 25.00 | 5.02 | 1023 1302 583 |
| 270.4 | 5.09 | -21.83 | 4.62 | 610 – 581 |
| 280.4 | 12.27 | 10.06 | 7.48 | 982 889 767 |
| 290.4 | 7.08 | 8.64 | 10.82 | 773 854 955 |
| 300.4 | 12.37 | 17.17 | 11.80 | 1057 1245 1032 |
| 310.4 | 6.93 | 6.88 | 2.04 | 817 814 443 |
| 320.4 | 6.62 | 1.62 | 6.89 | 824 407 841 |
| 330.4 | 15.34 | 0.26 | 10.46 | 1294 169 1069 |
| 340.4 | 4.28 | 4.27 | -20.62 | 705 704 – |
| 350.4 | 55.07 | 22.32 | 21.19 | 2600 1655 1613 |
| 360.4 | 2.12 | 7.29 | 10.10 | 524 973 1145 |
| 370.4 | 0.33 | -14.42 | -10.80 | 212 – – |
| 380.4 | -0.36 | 5.05 | 0.94 | – 855 369 |
| 390.4 | 17.12 | 6.97 | 9.88 | 1615 1031 1227 |
| 400.4 | 8.03 | -2.73 | 8.65 | 1134 – 1178 |
| 410.4 | 66.74 | 31.40 | -6.67 | 3353 2300 – |
| 420.4 | -142.40 | -9.79 | -70.39 | – – – |
| 430.4 | 31.94 | 15.57 | 9.36 | 2433 1698 1317 |
| 440.4 | 26.09 | 6.62 | 16.84 | 2250 1133 1807 |
| 450.4 | -6.20 | 19.58 | -6.33 | – 1993 – |
| 460.4 | -10.69 | -0.38 | -3.58 | – – – |
| 470.4 | -2.32 | -0.52 | -2.67 | – – – |
| 480.4 | -12.09 | 9.18 | 1.71 | – 1456 629 |
| 490.4 | -2.10 | 0.40 | 0.56 | – 312 367 |
| 500.4 | -1.06 | -2.91 | 2.20 | – – 743 |
| 510.4 | 7.82 | 44.92 | 16.43 | 1428 3421 2069 |
| 520.4 | -9.42 | -3.23 | -46.09 | – – – |
| 530.4 | -1.91 | -6.04 | -5.87 | – – – |
| 540.4 | -0.59 | -2.69 | -2.15 | – – – |
| 550.4 | 0.32 | -2.25 | -2.64 | 312 – – |
| 560.4 | 0.39 | -0.97 | -0.46 | 351 – – |
| 570.4 | 0.97 | 0.19 | 1.12 | 562 248 602 |
| 580.4 | 2.37 | -0.42 | 1.91 | 893 – 802 |
| 590.4 | 1.39 | 0.13 | 5.03 | 697 215 1324 |
| 600.4 | 0.48 | 0.21 | -0.85 | 416 273 – |
| 610.4 | 0.91 | 0.53 | 0.07 | 582 443 167 |
| 620.4 | 1.15 | 0.79 | 0.63 | 665 553 493 |
| 630.4 | 1.33 | 1.08 | 1.18 | 727 655 683 |
| 640.4 | 1.48 | 1.55 | 2.17 | 778 798 944 |
| 650.4 | 2.28 | 38.25 | 92.00 | 982 4023 6239 |
| 660.4 | 1.68 | 0.47 | -0.78 | 856 453 – |
| 670.4 | 1.78 | 0.91 | 0.18 | 894 641 283 |
| 680.4 | 1.87 | 1.12 | 0.56 | 929 719 507 |
| 690.4 | 1.94 | 1.26 | 0.78 | 962 774 611 |
| 700.4 | 2.01 | 1.37 | 0.95 | 994 818 682 |
| 710.4 | 2.08 | 1.46 | 1.08 | 1024 858 737 |
| 720.4 | 2.14 | 1.54 | 1.18 | 1053 893 783 |
| 730.4 | 2.19 | 1.61 | 1.27 | 1081 926 824 |
| 740.4 | 2.24 | 1.67 | 1.35 | 1109 957 860 |
| 750.4 | 2.29 | 1.73 | 1.42 | 1135 987 894 |
| 760.4 | 2.33 | 1.78 | 1.48 | 1162 1015 926 |
| 770.4 | 2.38 | 1.83 | 1.54 | 1187 1042 956 |
| 780.4 | 2.41 | 1.88 | 1.59 | 1213 1069 984 |
| 790.4 | 2.45 | 1.92 | 1.64 | 1237 1095 1012 |
| 800.4 | 2.49 | 1.96 | 1.68 | 1262 1120 1038 |
| 810.4 | 2.52 | 1.99 | 1.72 | 1286 1144 1064 |
| 820.4 | 2.55 | 2.03 | 1.76 | 1310 1168 1088 |
| 830.4 | 2.58 | 2.06 | 1.80 | 1333 1192 1113 |

Where some of the whole tensor's principal values are negative and others positive the crystal is hyperbolic, and guides light on cones. These are the ranges over which the number of negative values stays the same, leaving out those narrower than 3 cm⁻¹:

| From (cm⁻¹) | To (cm⁻¹) | Signs |
| --- | --- | --- |
| 110 | 114 | one principal value negative |
| 224 | 227 | one principal value negative |
| 228 | 231 | one principal value negative |
| 244 | 248 | one principal value negative |
| 284 | 287 | one principal value negative |
| 304 | 308 | one principal value negative |
| 317 | 320 | one principal value negative |
| 325 | 328 | one principal value negative |
| 358 | 361 | one principal value negative |
| 370 | 374 | one principal value negative |
| 375 | 380 | one principal value negative |
| 398 | 402 | one principal value negative |
| 411 | 415 | two negative |
| 422 | 426 | one principal value negative |
| 428 | 433 | one principal value negative |
| 433 | 436 | one principal value negative |
| 437 | 441 | one principal value negative |
| 443 | 448 | two negative |
| 449 | 452 | two negative |
| 460 | 463 | two negative |
| 465 | 473 | two negative |
| 475 | 479 | one principal value negative |
| 484 | 489 | one principal value negative |
| 489 | 493 | two negative |
| 497 | 502 | two negative |
| 502 | 507 | one principal value negative |
| 511 | 519 | two negative |
| 527 | 531 | all three negative |
| 532 | 543 | all three negative |
| 543 | 547 | two negative |
| 548 | 552 | two negative |
| 554 | 562 | two negative |
| 563 | 574 | one principal value negative |
| 577 | 584 | one principal value negative |
| 585 | 589 | two negative |
| 592 | 617 | one principal value negative |
| 651 | 670 | one principal value negative |

A flat face binds a surface polariton near where ε rises through −1, and a small sphere resonates where it rises through −2. Taking each axis as if it were isotropic, and leaving out crossings that lie within 1 cm⁻¹ of a mode with strength along that axis:

| Axis | ε = −1 (cm⁻¹) | ε = −2 (cm⁻¹) |
| --- | --- | --- |
| x | 39, 45, 88, 113, 121, 182, 193, 211, 220, 225, 234, 267, 285, 303, 314, 335, 357, 360, 379, 389, 392, 414, 424, 439, 494, 501, 515, 523, 536, 587, 593 | 45, 88, 113, 120, 182, 211, 220, 225, 285, 314, 357, 360, 378, 389, 392, 413, 424, 439, 458, 471, 487, 491, 499, 514, 523, 530, 586 |
| y | 189, 231, 247, 258, 286, 308, 320, 328, 353, 367, 372, 401, 415, 435, 458, 470, 475, 484, 490, 502, 522, 526, 546, 560, 578, 654 | 230, 246, 258, 285, 307, 319, 327, 353, 367, 371, 401, 415, 434, 457, 470, 475, 483, 490, 501, 521, 526, 543, 551, 576, 653 |
| z | 147, 206, 242, 267, 342, 378, 414, 419, 423, 458, 461, 465, 475, 483, 526, 544, 557, 576, 587, 600, 659 | 147, 342, 364, 377, 414, 419, 422, 435, 457, 461, 465, 471, 526, 541, 551, 586, 596, 656 |

With a break of under 0.5 cm⁻¹ taken as none, the widest band in which ε is under −1 is 524.6–536.4 cm⁻¹ along x, 527.3–546.1 cm⁻¹ along y and 527.3–543.8 cm⁻¹ along z. Such a band can end within 1 cm⁻¹ of a mode, and so at a crossing that the table leaves out.

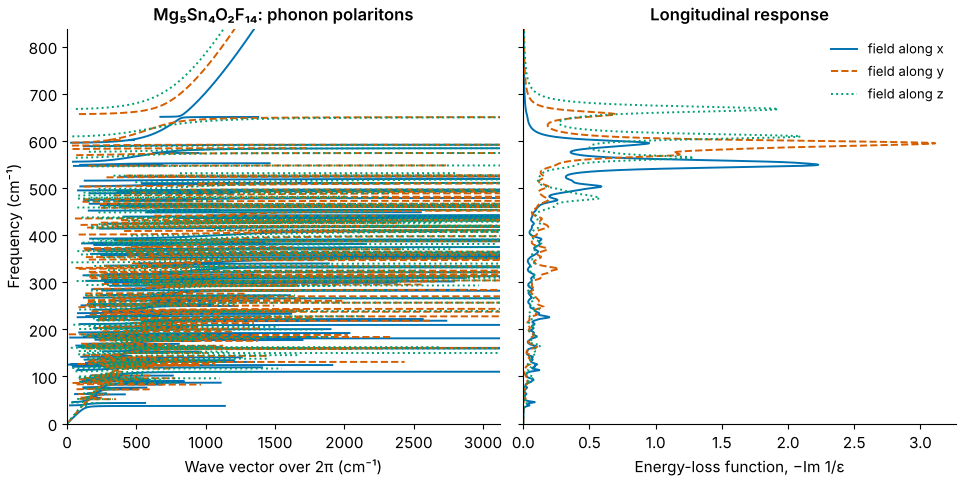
Left: the dispersion of light in ordering F1-4 (P1), without damping, for a field along each Cartesian axis. No wave travels where a curve is missing. Right: the energy-loss function with the assumed widths, which peaks at the longitudinal frequencies.

The widest ranges over which it is hyperbolic without a break, on a grid with steps of 0.14 cm⁻¹, are 554–591, 473–507 and 592–617 cm⁻¹.
